# Band edges against the vacuum: K2NaCa6Ta6Tl2CuO24, polymorph S98

The nominal charges in K2NaCa6Ta6Tl2CuO24 are K +1, Na +1, Ca +2, Ta +5, Tl +1, Cu +1 and O -2.

## Set-up

The slabs are cut from polymorph S98, as DFT relaxed it. The slabs are those of the surface energies, with the same indices.

A crystal's levels have no zero of their own, so a slab ties them to the vacuum. A thin slab's own levels are moved by its faces and by confinement, so the crystal's edges are carried into it instead, by the potential at the cores of the atoms in its middle. The ionisation energy runs from the valence top to the vacuum, and the electron affinity from the conduction bottom. Both depend on the face, through its dipole.

## The crystal

In r²SCAN+rVV10 on a 4×3×3 mesh, VASP printed the potential at each atom's core, and the levels at the k-points of the two edges:

```
 average (electrostatic) potential at core
       1-117.9993       2-117.9890       3-117.9613       4-118.0893       5-117.7105
       6-117.8049       7-118.0637       8-118.1590       9-117.7100      10-118.1507
      11-118.0150      12-118.4063      13-118.2745      14-118.1153      15-118.2713
      16-118.1767      17-118.2079      18-118.2733      19-117.6451      20-118.0334
      21-118.0585      22-117.8125      23-117.9702      24-117.6070      25 -47.0329
      26 -79.6214      27 -79.4492      28 -96.4676      29 -96.4858      30 -96.6635
      31 -96.8369      32 -96.7356      33 -96.7040      34 -58.3793      35 -95.4891
      36 -95.5724      37 -95.4497      38 -95.6388      39 -95.5312      40 -95.5677
      41 -53.2358      42 -53.1452

 k-point     6 :       0.5000    0.3333    0.0000
  band No.  band energies     occupation 
    172       4.5337      2.00000
    173       4.7475      2.00000
    174       5.1239      2.00000
    175       8.0945      0.00000
    176       8.3534      0.00000
    177       8.3968      0.00000

 k-point     8 :       0.0000    0.0000    0.3333
  band No.  band energies     occupation 
    172       4.5496      2.00000
    173       4.7191      2.00000
    174       4.9018      2.00000
    175       6.6778      0.00000
    176       8.2060      0.00000
    177       8.2794      0.00000
```

The highest filled level is 5.124 eV and the lowest empty one 6.678, on the crystal's own zero. The band structure of this state, which has more k-points and is given with its DFT results, found its top 0.000 eV above the mesh's, so at 5.124 eV, and a gap of 1.559.

## The (100) face

The slab has 84 atoms in 2 repeats of the crystal, and as cut is 12.5 Å thick. No thicker one was run in DFT.

This is VASP's electrostatic energy of an electron, averaged over planes, on the slab's own zero. Each pair is a height above the slab's middle in Å and the energy in eV.

```
−13.55 4.288; −13.05 4.288; −12.55 4.288; −12.05 4.289; −11.55 4.289; −11.05 4.289; −10.55 4.289; −10.05 4.289; −9.55 4.288; −9.05 4.286; −8.55 4.278; −8.05 4.249; −7.55 4.121; −7.05 3.442; −6.55 −0.124; −6.05 −8.319; −5.55 −4.515; −5.05 −3.369; −4.55 −8.765; −4.05 −5.368; −3.55 −1.946; −3.05 −9.897; −2.55 −4.894; −2.05 −0.826; −1.55 −6.463; −1.05 −4.080; −0.55 0.707; −0.05 −0.053; 0.45 −5.934; 0.95 −6.676; 1.45 −1.436; 1.95 −5.927; 2.45 −10.025; 2.95 −2.124; 3.45 −6.939; 3.95 −9.180; 4.45 −4.137; 4.95 −6.041; 5.45 −7.980; 5.95 0.103; 6.45 3.305; 6.95 3.942; 7.45 4.054; 7.95 4.077; 8.45 4.081; 8.95 4.081; 9.45 4.080; 9.95 4.078; 10.45 4.077; 10.95 4.076; 11.45 4.075; 11.95 4.074; 12.45 4.073; 12.95 4.073; 13.45 4.073
```

The vacuum level, read 1.5 Å from the cell's edge, is 4.289 eV below the slab and 4.073 above it. It changes by 0.001 eV over the next 0.7 Å inward.

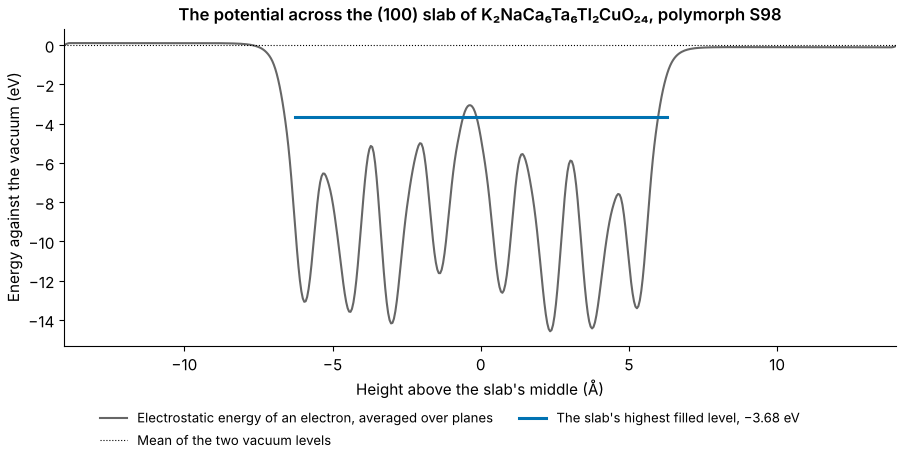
The potential across the (100) slab in r²SCAN+rVV10, with the slab's own highest filled level. The step at the cell's edge is the dipole correction.

VASP printed the potential at each atom's core, and the levels at the k-points of the slab's highest filled one and its lowest empty one:

```
 average (electrostatic) potential at core
       1-121.9393       2-121.7747       3-122.1482       4-122.1268       5-122.0237
       6-121.7628       7-122.3628       8-122.3318       9-122.2413      10-122.4815
      11-122.4502      12-122.4012      13-122.2726      14-122.2831      15-122.4468
      16-121.9633      17-122.2032      18-122.0902      19-122.0302      20-122.4682
      21-122.0288      22-122.7983      23-122.3833      24-122.0534      25-122.4695
      26-122.4039      27-122.7316      28-122.7392      29-122.9419      30-122.4802
      31-122.4798      32-122.6963      33-122.6753      34-122.9114      35-122.8547
      36-123.1374      37-123.7092      38-123.0061      39-123.2195      40-123.0881
      41-123.0163      42-123.0056      43-122.6564      44-122.8446      45-122.4097
      46-123.0196      47-122.7213      48-122.3940      49 -52.4844      50 -51.6642
      51 -85.2162      52 -83.9260      53 -84.1109      54 -85.6486      55-102.0702
      56-101.9377      57-100.5102      58-100.9730      59-101.1024      60-101.0231
      61-101.3494      62-101.3037      63-101.4784      64-101.0795      65-102.4565
      66-102.4653      67 -62.8771      68 -63.3823      69 -99.5860      70 -99.5807
      71 -99.6479      72 -99.7024      73 -99.8762      74 -99.5962      75-100.2652
      76-100.2493      77-100.5966      78-100.2862      79-100.4136      80-100.1998
      81 -57.6255      82 -57.4701      83 -57.8390      84 -58.3514

 k-point     1 :       0.0000    0.0000    0.0000
  band No.  band energies     occupation 
    346       0.0537      2.00000
    347       0.2341      2.00000
    348       0.4966      2.00000
    349       2.4904      0.00000
    350       3.0608      0.00000
    351       3.3229      0.00000

 k-point     3 :       0.0000    0.5000    0.0000
  band No.  band energies     occupation 
    346       0.0551      2.00000
    347       0.2257      2.00000
    348       0.4906      2.00000
    349       2.4612      0.00000
    350       3.0657      0.00000
    351       3.3330      0.00000
```

The potential at each atom's core, in eV, is compared with that at the same site of the crystal. The atoms marked as inner give the shift between the two zeros, and the others show how far the face's influence reaches.

| Atom | Height (Å) | In the slab | In the crystal | Shift | Inner |
| --- | --- | --- | --- | --- | --- |
| K 51 | −6.33 | −85.216 | −79.621 | −5.595 |  |
| Na 49 | −6.06 | −52.484 | −47.033 | −5.452 |  |
| Ca 55 | −6.03 | −102.070 | −96.837 | −5.233 |  |
| Ca 56 | −6.00 | −101.938 | −96.704 | −5.234 |  |
| O 3 | −5.99 | −122.148 | −118.064 | −4.085 |  |
| O 4 | −5.93 | −122.127 | −118.089 | −4.038 |  |
| O 1 | −5.90 | −121.939 | −117.812 | −4.127 |  |
| O 5 | −5.88 | −122.024 | −118.159 | −3.865 |  |
| O 2 | −5.88 | −121.775 | −117.645 | −4.130 |  |
| O 6 | −5.87 | −121.763 | −117.607 | −4.156 |  |
| Tl 81 | −5.51 | −57.626 | −53.236 | −4.390 |  |
| Ta 69 | −4.68 | −99.586 | −95.489 | −4.097 |  |
| Ta 70 | −4.66 | −99.581 | −95.531 | −4.049 |  |
| Ta 71 | −4.59 | −99.648 | −95.639 | −4.009 |  |
| O 7 | −4.49 | −122.363 | −117.999 | −4.363 |  |
| Ca 57 | −4.44 | −100.510 | −96.486 | −4.024 |  |
| O 9 | −4.43 | −122.241 | −117.961 | −4.280 |  |
| O 8 | −4.41 | −122.332 | −117.989 | −4.343 |  |
| O 10 | −4.23 | −122.481 | −118.208 | −4.274 |  |
| O 11 | −4.20 | −122.450 | −118.273 | −4.177 |  |
| O 12 | −4.17 | −122.401 | −118.177 | −4.225 |  |
| O 14 | −3.18 | −122.283 | −118.115 | −4.168 |  |
| O 13 | −3.15 | −122.273 | −118.275 | −3.998 |  |
| O 15 | −3.13 | −122.447 | −118.271 | −4.175 |  |
| O 16 | −3.07 | −121.963 | −117.970 | −3.993 |  |
| O 18 | −3.02 | −122.090 | −118.033 | −4.057 |  |
| O 17 | −3.01 | −122.203 | −118.058 | −4.145 |  |
| Ca 58 | −2.92 | −100.973 | −96.468 | −4.505 |  |
| Ta 72 | −2.82 | −99.702 | −95.572 | −4.130 |  |
| Ta 73 | −2.82 | −99.876 | −95.568 | −4.308 |  |
| Ta 74 | −2.78 | −99.596 | −95.450 | −4.146 |  |
| Tl 82 | −2.19 | −57.470 | −53.145 | −4.325 | yes |
| O 19 | −1.49 | −122.030 | −117.710 | −4.320 | yes |
| O 20 | −1.48 | −122.468 | −118.151 | −4.317 | yes |
| O 21 | −1.45 | −122.029 | −117.710 | −4.319 | yes |
| O 22 | −1.44 | −122.798 | −118.406 | −4.392 | yes |
| O 23 | −1.44 | −122.383 | −118.015 | −4.368 | yes |
| O 24 | −1.44 | −122.053 | −117.805 | −4.248 | yes |
| Ca 59 | −1.20 | −101.102 | −96.736 | −4.367 | yes |
| Ca 60 | −1.20 | −101.023 | −96.663 | −4.360 | yes |
| K 52 | −1.10 | −83.926 | −79.449 | −4.477 | yes |
| Cu 67 | −0.44 | −62.877 | −58.379 | −4.498 | yes |
| K 53 | 0.44 | −84.111 | −79.621 | −4.490 | yes |
| Ca 61 | 0.49 | −101.349 | −96.837 | −4.513 | yes |
| Ca 62 | 0.50 | −101.304 | −96.704 | −4.600 | yes |
| Na 50 | 0.56 | −51.664 | −47.033 | −4.631 | yes |
| O 25 | 0.75 | −122.469 | −117.812 | −4.657 | yes |
| O 26 | 0.76 | −122.404 | −117.645 | −4.759 | yes |
| O 27 | 0.76 | −122.732 | −118.064 | −4.668 | yes |
| O 28 | 0.78 | −122.739 | −118.089 | −4.650 | yes |
| O 29 | 0.84 | −122.942 | −118.159 | −4.783 | yes |
| O 30 | 0.91 | −122.480 | −117.607 | −4.873 | yes |
| Tl 83 | 1.35 | −57.839 | −53.236 | −4.603 | yes |
| Ta 75 | 2.11 | −100.265 | −95.489 | −4.776 | yes |
| Ta 76 | 2.12 | −100.249 | −95.531 | −4.718 | yes |
| Ca 63 | 2.24 | −101.478 | −96.486 | −4.993 | yes |
| Ta 77 | 2.30 | −100.597 | −95.639 | −4.958 | yes |
| O 31 | 2.32 | −122.480 | −117.999 | −4.480 | yes |
| O 32 | 2.38 | −122.696 | −117.989 | −4.707 | yes |
| O 33 | 2.39 | −122.675 | −117.961 | −4.714 | yes |
| O 34 | 2.43 | −122.911 | −118.208 | −4.704 | yes |
| O 35 | 2.45 | −122.855 | −118.273 | −4.581 | yes |
| O 36 | 2.57 | −123.137 | −118.177 | −4.961 | yes |
| O 38 | 3.50 | −123.006 | −118.115 | −4.891 |  |
| O 39 | 3.53 | −123.219 | −118.271 | −4.948 |  |
| O 37 | 3.64 | −123.709 | −118.275 | −5.435 |  |
| O 40 | 3.75 | −123.088 | −117.970 | −5.118 |  |
| O 42 | 3.76 | −123.006 | −118.033 | −4.972 |  |
| O 41 | 3.78 | −123.016 | −118.058 | −4.958 |  |
| Ca 64 | 3.85 | −101.079 | −96.468 | −4.612 |  |
| Ta 79 | 3.92 | −100.414 | −95.568 | −4.846 |  |
| Ta 80 | 3.97 | −100.200 | −95.450 | −4.750 |  |
| Ta 78 | 4.02 | −100.286 | −95.572 | −4.714 |  |
| Cu 68 | 4.82 | −63.382 | −58.379 | −5.003 |  |
| Tl 84 | 5.01 | −58.351 | −53.145 | −5.206 |  |
| O 45 | 5.20 | −122.410 | −117.710 | −4.700 |  |
| O 43 | 5.21 | −122.656 | −117.710 | −4.946 |  |
| O 47 | 5.26 | −122.721 | −118.015 | −4.706 |  |
| O 44 | 5.26 | −122.845 | −118.151 | −4.694 |  |
| O 48 | 5.26 | −122.394 | −117.805 | −4.589 |  |
| Ca 65 | 5.35 | −102.457 | −96.736 | −5.721 |  |
| O 46 | 5.35 | −123.020 | −118.406 | −4.613 |  |
| Ca 66 | 5.39 | −102.465 | −96.663 | −5.802 |  |
| K 54 | 5.73 | −85.649 | −79.449 | −6.199 |  |

The 32 inner atoms' mean shift is −4.588 eV, with a scatter of 0.116 about a slope that, if it went on, would drop 0.69 eV from the middle to a side.

No band edges are taken from this face, since its two sides differ, and its middle holds a field of about 0.1 V/Å, in a slab 13 Å thick. Its own highest filled level lies 3.79 and 3.58 eV under the vacuum below and above.

## The (0 1 −1) face

The slab has 84 atoms in 2 repeats of the crystal, and as cut is 16.5 Å thick. No thicker one was run in DFT.

This is VASP's electrostatic energy of an electron, averaged over planes, on the slab's own zero. Each pair is a height above the slab's middle in Å and the energy in eV.

```
−15.52 4.235; −15.02 4.235; −14.52 4.236; −14.02 4.236; −13.52 4.237; −13.02 4.238; −12.52 4.239; −12.02 4.239; −11.52 4.240; −11.02 4.241; −10.52 4.240; −10.02 4.232; −9.52 4.189; −9.02 3.971; −8.52 2.786; −8.02 −1.823; −7.52 −8.700; −7.02 −14.576; −6.52 −8.949; −6.02 −2.827; −5.52 −2.213; −5.02 −3.661; −4.52 −11.070; −4.02 −10.673; −3.52 −2.372; −3.02 −1.152; −2.52 −3.244; −2.02 −4.480; −1.52 −7.761; −1.02 −6.606; −0.52 −3.722; −0.02 −0.631; 0.48 0.451; 0.98 −4.853; 1.48 −14.411; 1.98 −7.722; 2.48 −0.900; 2.98 −0.490; 3.48 −1.833; 3.98 −9.047; 4.48 −8.961; 4.98 −0.602; 5.48 0.195; 5.98 −1.903; 6.48 −1.429; 6.98 −4.278; 7.48 −3.683; 7.98 −2.363; 8.48 2.733; 8.98 4.684; 9.48 5.059; 9.98 5.740; 10.48 6.268; 10.98 6.401; 11.48 6.431; 11.98 6.438; 12.48 6.439; 12.98 6.439; 13.48 6.438; 13.98 6.438; 14.48 6.437; 14.98 6.437; 15.48 6.436
```

The vacuum level, read 1.5 Å from the cell's edge, is 4.236 eV below the slab and 6.437 above it. It changes by 0.001 eV over the next 0.7 Å inward.

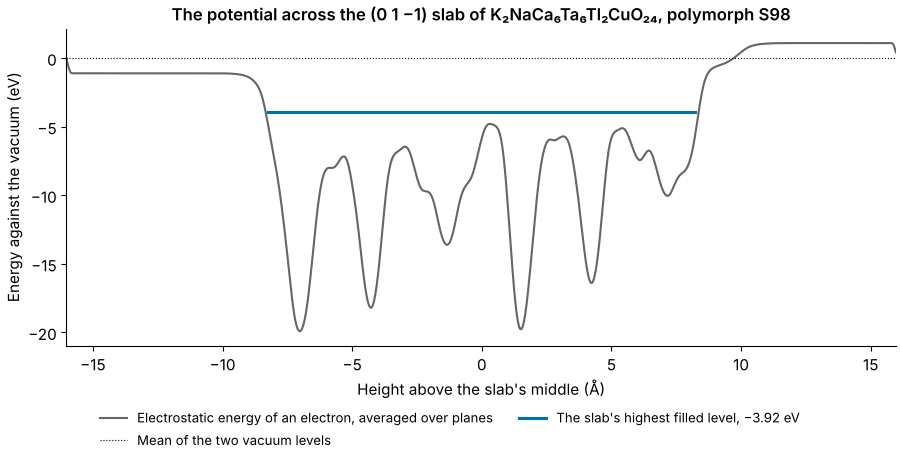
The potential across the (0 1 −1) slab in r²SCAN+rVV10, with the slab's own highest filled level. The step at the cell's edge is the dipole correction.

VASP printed the potential at each atom's core, and the levels at the k-points of the slab's highest filled one and its lowest empty one:

```
 average (electrostatic) potential at core
       1-123.0390       2-123.4123       3-123.9239       4-124.2370       5-123.5771
       6-123.7127       7-123.7310       8-123.3715       9-122.9934      10-123.6450
      11-124.3690      12-123.2202      13-123.8439      14-123.9036      15-123.6605
      16-123.6483      17-123.7169      18-122.8121      19-123.1943      20-123.5870
      21-122.9544      22-122.8641      23-122.8315      24-122.5841      25-122.9424
      26-122.5555      27-122.3585      28-122.5466      29-121.9705      30-121.7900
      31-121.9736      32-121.5755      33-121.8830      34-121.9285      35-121.8876
      36-121.4755      37-122.1620      38-121.8529      39-122.0138      40-121.8677
      41-121.8387      42-120.8788      43-122.5722      44-121.7512      45-121.7060
      46-121.6755      47-121.1472      48-121.2039      49 -52.0416      50 -50.9428
      51 -86.4499      52 -84.9014      53 -83.8637      54 -83.1337      55-102.2214
      56-103.0426      57-103.0640      58-102.4615      59-101.9205      60-101.7727
      61-100.8949      62-100.7001      63-100.9697      64-100.5980      65-100.3229
      66-100.2762      67 -63.7650      68 -61.9837      69-101.1983      70-100.9013
      71-101.1759      72-101.3454      73-100.4900      74-100.5984      75 -99.6337
      76 -99.7616      77 -99.3669      78 -99.4448      79 -98.8665      80 -98.9452
      81 -58.3203      82 -58.3270      83 -56.7465      84 -56.7117

 k-point     1 :       0.0000    0.0000    0.0000
  band No.  band energies     occupation 
    346       0.9501      2.00000
    347       1.1927      2.00000
    348       1.4211      1.92593
    349       1.5017      0.04393
    350       2.5193      0.00000
    351       2.6911      0.00000

 k-point     3 :       0.0000    0.5000    0.0000
  band No.  band energies     occupation 
    346       0.9563      2.00000
    347       1.1945      2.00000
    348       1.4178      1.94763
    349       1.4938      0.10073
    350       2.5049      0.00000
    351       2.6753      0.00000
```

The potential at each atom's core, in eV, is compared with that at the same site of the crystal. The atoms marked as inner give the shift between the two zeros, and the others show how far the face's influence reaches.

| Atom | Height (Å) | In the slab | In the crystal | Shift | Inner |
| --- | --- | --- | --- | --- | --- |
| O 2 | −8.03 | −123.412 | −118.089 | −5.323 |  |
| O 1 | −7.92 | −123.039 | −118.271 | −4.768 |  |
| O 5 | −7.50 | −123.577 | −117.710 | −5.867 |  |
| O 4 | −7.36 | −124.237 | −118.208 | −6.029 |  |
| K 51 | −7.18 | −86.450 | −79.621 | −6.829 |  |
| Ca 55 | −7.05 | −102.221 | −96.663 | −5.558 |  |
| Ca 56 | −7.01 | −103.043 | −96.468 | −6.575 |  |
| Ta 70 | −6.98 | −100.901 | −95.531 | −5.370 |  |
| O 3 | −6.95 | −123.924 | −118.015 | −5.909 |  |
| Ta 69 | −6.80 | −101.198 | −95.450 | −5.749 |  |
| Ca 57 | −6.77 | −103.064 | −96.704 | −6.360 |  |
| O 6 | −6.50 | −123.713 | −117.961 | −5.751 |  |
| O 7 | −5.84 | −123.731 | −117.999 | −5.732 |  |
| O 8 | −5.73 | −123.371 | −117.805 | −5.567 |  |
| O 9 | −5.64 | −122.993 | −117.812 | −5.181 |  |
| O 10 | −5.33 | −123.645 | −118.033 | −5.612 |  |
| O 11 | −4.92 | −124.369 | −117.970 | −6.399 |  |
| O 12 | −4.63 | −123.220 | −117.607 | −5.613 |  |
| Ta 71 | −4.41 | −101.176 | −95.572 | −5.603 |  |
| Ta 72 | −4.35 | −101.345 | −95.639 | −5.707 |  |
| Ca 58 | −4.28 | −102.462 | −96.837 | −5.625 |  |
| O 13 | −4.25 | −123.844 | −118.275 | −5.569 |  |
| O 14 | −4.21 | −123.904 | −118.159 | −5.745 |  |
| Ca 59 | −4.17 | −101.921 | −96.486 | −5.435 |  |
| K 52 | −4.14 | −84.901 | −79.449 | −5.452 |  |
| Cu 67 | −3.35 | −63.765 | −58.379 | −5.386 |  |
| O 15 | −3.14 | −123.660 | −118.151 | −5.510 |  |
| O 16 | −3.04 | −123.648 | −118.273 | −5.375 | yes |
| O 17 | −2.54 | −123.717 | −118.177 | −5.540 | yes |
| O 18 | −2.43 | −122.812 | −117.645 | −5.167 | yes |
| O 19 | −2.38 | −123.194 | −118.058 | −5.136 | yes |
| O 20 | −2.30 | −123.587 | −118.406 | −5.181 | yes |
| Tl 81 | −1.65 | −58.320 | −53.145 | −5.175 | yes |
| Ta 73 | −1.39 | −100.490 | −95.489 | −5.001 | yes |
| Na 49 | −1.38 | −52.042 | −47.033 | −5.009 | yes |
| Tl 82 | −1.36 | −58.327 | −53.236 | −5.091 | yes |
| Ta 74 | −1.32 | −100.598 | −95.568 | −5.031 | yes |
| Ca 60 | −1.23 | −101.773 | −96.736 | −5.037 | yes |
| O 21 | −0.45 | −122.954 | −118.064 | −4.891 | yes |
| O 22 | −0.34 | −122.864 | −117.989 | −4.875 | yes |
| O 23 | −0.33 | −122.832 | −118.115 | −4.716 | yes |
| O 24 | −0.25 | −122.584 | −117.710 | −4.874 | yes |
| O 25 | 0.25 | −122.942 | −118.271 | −4.671 | yes |
| O 26 | 0.36 | −122.555 | −118.089 | −4.466 | yes |
| O 27 | 1.28 | −122.359 | −118.015 | −4.344 | yes |
| O 28 | 1.34 | −122.547 | −118.208 | −4.339 | yes |
| Ca 61 | 1.46 | −100.895 | −96.663 | −4.231 | yes |
| K 53 | 1.50 | −83.864 | −79.621 | −4.242 | yes |
| Ca 62 | 1.54 | −100.700 | −96.468 | −4.233 | yes |
| Ta 75 | 1.55 | −99.634 | −95.450 | −4.184 | yes |
| O 29 | 1.61 | −121.971 | −117.710 | −4.261 | yes |
| Ta 76 | 1.62 | −99.762 | −95.531 | −4.230 | yes |
| Ca 63 | 1.62 | −100.970 | −96.704 | −4.266 | yes |
| O 30 | 2.09 | −121.790 | −117.961 | −3.829 | yes |
| O 31 | 2.58 | −121.974 | −117.999 | −3.974 | yes |
| O 32 | 2.80 | −121.576 | −117.805 | −3.771 | yes |
| O 33 | 2.94 | −121.883 | −117.812 | −4.070 | yes |
| O 34 | 3.10 | −121.928 | −118.033 | −3.895 |  |
| O 35 | 3.48 | −121.888 | −117.970 | −3.917 |  |
| O 36 | 3.86 | −121.475 | −117.607 | −3.868 |  |
| Ta 77 | 4.10 | −99.367 | −95.572 | −3.794 |  |
| Ta 78 | 4.14 | −99.445 | −95.639 | −3.806 |  |
| K 54 | 4.23 | −83.134 | −79.449 | −3.684 |  |
| O 37 | 4.27 | −122.162 | −118.275 | −3.888 |  |
| Ca 65 | 4.30 | −100.323 | −96.486 | −3.837 |  |
| Ca 64 | 4.30 | −100.598 | −96.837 | −3.761 |  |
| O 38 | 4.34 | −121.853 | −118.159 | −3.694 |  |
| Cu 68 | 5.12 | −61.984 | −58.379 | −3.604 |  |
| O 40 | 5.38 | −121.868 | −118.273 | −3.594 |  |
| O 39 | 5.39 | −122.014 | −118.151 | −3.863 |  |
| O 43 | 5.94 | −122.572 | −118.058 | −4.514 |  |
| O 41 | 5.96 | −121.839 | −118.177 | −3.662 |  |
| O 42 | 6.00 | −120.879 | −117.645 | −3.234 |  |
| O 44 | 6.13 | −121.751 | −118.406 | −3.345 |  |
| Tl 83 | 6.66 | −56.746 | −53.145 | −3.601 |  |
| Ta 80 | 7.01 | −98.945 | −95.568 | −3.377 |  |
| Ta 79 | 7.11 | −98.867 | −95.489 | −3.377 |  |
| Na 50 | 7.25 | −50.943 | −47.033 | −3.910 |  |
| Ca 66 | 7.32 | −100.276 | −96.736 | −3.541 |  |
| O 46 | 7.94 | −121.675 | −117.989 | −3.686 |  |
| O 47 | 7.97 | −121.147 | −118.115 | −3.032 |  |
| O 45 | 8.05 | −121.706 | −118.064 | −3.642 |  |
| O 48 | 8.18 | −121.204 | −117.710 | −3.493 |  |
| Tl 84 | 9.15 | −56.712 | −53.236 | −3.476 |  |

The 30 inner atoms' mean shift is −4.640 eV, with a scatter of 0.105 about a slope that, if it went on, would drop 2.20 eV from the middle to a side.

No band edges are taken from this face, since its two sides differ, and its middle holds a field of about 0.3 V/Å, in a slab 16 Å thick. Its own highest filled level lies 2.81 and 5.02 eV under the vacuum below and above.

## The (010) face

The slab has 84 atoms in 2 repeats of the crystal, and as cut is 16.6 Å thick. No thicker one was run in DFT.

This is VASP's electrostatic energy of an electron, averaged over planes, on the slab's own zero. Each pair is a height above the slab's middle in Å and the energy in eV.

```
−15.60 5.719; −15.10 5.719; −14.60 5.719; −14.10 5.719; −13.60 5.720; −13.10 5.720; −12.60 5.721; −12.10 5.721; −11.60 5.721; −11.10 5.721; −10.60 5.719; −10.10 5.706; −9.60 5.646; −9.10 5.328; −8.60 3.600; −8.10 −4.013; −7.60 −7.624; −7.10 −9.661; −6.60 −5.235; −6.10 −3.194; −5.60 −0.502; −5.10 −0.082; −4.60 −9.362; −4.10 −13.570; −3.60 −6.103; −3.10 −1.935; −2.60 −0.700; −2.10 −4.776; −1.60 −10.381; −1.10 −5.760; −0.60 0.059; −0.10 0.141; 0.40 −4.224; 0.90 −6.818; 1.40 −9.995; 1.90 −5.059; 2.40 −3.021; 2.90 0.116; 3.40 −0.115; 3.90 −9.296; 4.40 −13.606; 4.90 −6.592; 5.40 −1.981; 5.90 −0.498; 6.40 −3.520; 6.90 −9.008; 7.40 −7.737; 7.90 −2.140; 8.40 3.124; 8.90 4.870; 9.40 5.167; 9.90 5.225; 10.40 5.236; 10.90 5.238; 11.40 5.237; 11.90 5.236; 12.40 5.235; 12.90 5.234; 13.40 5.233; 13.90 5.232; 14.40 5.232; 14.90 5.231; 15.40 5.231
```

The vacuum level, read 1.5 Å from the cell's edge, is 5.719 eV below the slab and 5.231 above it. It changes by 0.001 eV over the next 0.7 Å inward.

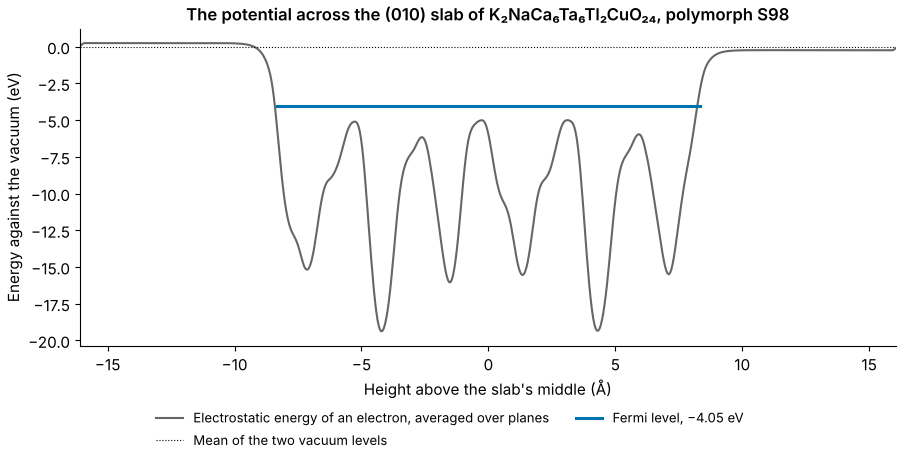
The potential across the (010) slab in r²SCAN+rVV10, with its Fermi level. The step at the cell's edge is the dipole correction.

```
 E-fermi :   1.4245     XC(G=0):  -6.3721     alpha+bet : -8.7971
```

The slab's Fermi level is 1.424 eV, so its work function is 4.29 and 3.81 eV below and above. The crystal has a gap and this slab has none, so the face's own states hold the Fermi level, and it gives no band edges.

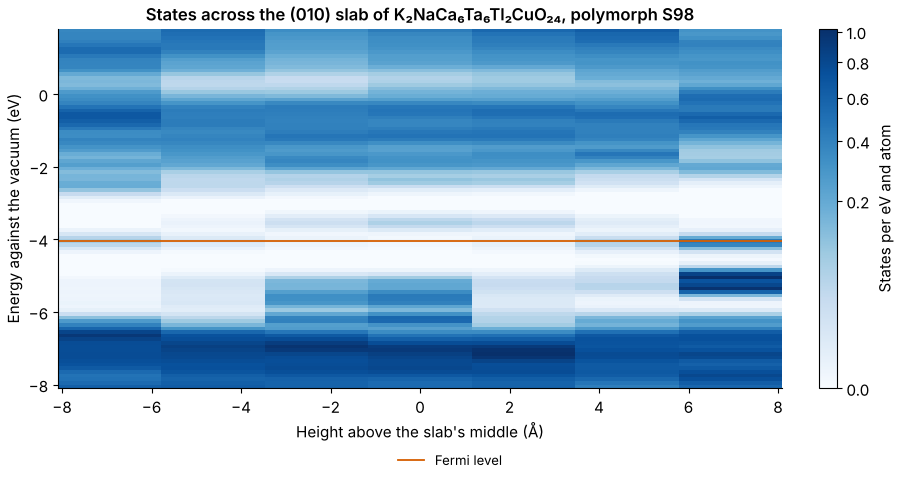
The density of states in slices across the (010) slab in r²SCAN+rVV10, counting only what lies within the atoms' spheres, with each atom shared between its two nearest slices. It comes from a 3×2×1 mesh with each level broadened by a Gaussian of 0.1 eV, so edges are blurred and a wide band can show false dips. The colour scale is stretched at its low end, so that faint states show.

## Limits

The faces are clean and in vacuum. Water, adsorbates or another termination add dipoles, which would move these levels. Spin–orbit coupling is left out, and would move an edge that lies on a heavy element. (100) gives no band edges, since its two sides differ, and its middle holds a field of about 0.1 V/Å, in a slab 13 Å thick. (0 1 −1) gives no band edges, since its two sides differ, and its middle holds a field of about 0.3 V/Å, in a slab 16 Å thick. (010) gives no band edges, since its slab has no gap, so the face's own states set the potential inside it.
